# The statistical mechanics of BaSrMo3PbO9

The nominal charges in BaSrMo3PbO9 are Ba +2, Sr +2, Mo +4, Pb +2 and O -2. This works out the orderings within each of its polymorphs, which polymorph is lowest at each temperature, and whether it would split into other compounds. These energies come from a learned interatomic potential, not from DFT, and are for static structures at zero pressure. Heights are in meV per atom above the lowest state that the search found. A structure is given by its space group, its conventional cell in Å and degrees, and one atom of each site, with its Wyckoff position and fractional coordinates. Wave vectors and meshes refer to the primitive cell that was calculated, which isn't always the one printed. An atom's neighbours are those within 1.2 times the distance of its nearest, with each distance scaled by the two atoms' covalent radii, and any within the sum of those radii.

## Exchanges

The energy in eV to exchange two atoms and relax, from the cheapest to the dearest exchange tried:
In S1, in a cell of 60 atoms: Sr with Mo, 5.46 to 5.65; Sr with Ba, 0.02 to 0.05; Sr with Pb, 0.06 to 0.07; Mo with Ba, 6.50 to 6.99; Mo with Pb, 5.42 to 6.59; Ba with Pb, 0.04.
In S1243, in a cell of 60 atoms: Sr with Mo, 4.64 to 6.10; Sr with Ba, -0.03 to 0.12; Sr with Pb, -0.07 to 0.20; Mo with Ba, 6.58 to 8.47; Mo with Pb, 5.06 to 6.33; Ba with Pb, 0.02 to 0.30.
In S1249, in a cell of 30 atoms: Sr with Mo, 2.33 to 4.65; Sr with Ba, -0.01 to 0.09; Sr with Pb, -0.06 to 0.06; Mo with Ba, 3.03 to 6.64; Mo with Pb, 1.76 to 5.22; Ba with Pb, -0.02 to 0.16.

## Framework F1

Framework F1 was taken from state S1. In its cell of 60 atoms, Sr, Ba and Pb share sites, which gives 34650 arrangements. With the shared sites taken as alike it has space group Pm-3m, and 192 symmetry operations map the cell on itself. Symmetry leaves 805 distinct ones, and all were relaxed.

At 300 K, kT = 0.02585 eV. For F1, the 10 largest terms g exp(−ΔE/kT), with ΔE in eV for the cell of 60 atoms above its lowest ordering, and g the number of arrangements that an ordering stands for:
48 × exp(−0.0245/0.02585) = 18.58
48 × exp(−0.0305/0.02585) = 14.76
48 × exp(−0.0350/0.02585) = 12.41
24 × exp(−0.0206/0.02585) = 10.8
48 × exp(−0.0389/0.02585) = 10.64
48 × exp(−0.0402/0.02585) = 10.14
48 × exp(−0.0403/0.02585) = 10.09
48 × exp(−0.0406/0.02585) = 9.974
48 × exp(−0.0407/0.02585) = 9.951
48 × exp(−0.0444/0.02585) = 8.617
The other 795 orderings add 1098.
Z = 1214, so F = −kT ln Z = -0.1836 eV for the cell, or -3.06 meV/atom. The mean ΔE is 0.0740 eV, so S = ln Z + ⟨ΔE⟩/kT = 7.102 + 2.861 = 9.962 k for the cell, against ln 34650 = 10.453 k for a random arrangement.

At 900 K, kT = 0.07756 eV. For F1, the 10 largest terms g exp(−ΔE/kT), with ΔE in eV for the cell of 60 atoms above its lowest ordering, and g the number of arrangements that an ordering stands for:
48 × exp(−0.0245/0.07756) = 34.98
48 × exp(−0.0305/0.07756) = 32.4
48 × exp(−0.0350/0.07756) = 30.57
48 × exp(−0.0389/0.07756) = 29.05
48 × exp(−0.0402/0.07756) = 28.58
48 × exp(−0.0403/0.07756) = 28.54
48 × exp(−0.0406/0.07756) = 28.43
48 × exp(−0.0407/0.07756) = 28.41
48 × exp(−0.0444/0.07756) = 27.08
48 × exp(−0.0460/0.07756) = 26.54
The other 795 orderings add 9850.
Z = 1.014e+04, so F = −kT ln Z = -0.7154 eV for the cell, or -11.92 meV/atom. The mean ΔE is 0.0909 eV, so S = ln Z + ⟨ΔE⟩/kT = 9.225 + 1.171 = 10.396 k for the cell, against ln 34650 = 10.453 k for a random arrangement.

For F1 against temperature: the mean energy and the free energy of the arrangements (meV/atom above the lowest state, without vibrations), their entropy and heat capacity (k per atom), the lowest ordering's share, and the Warren–Cowley parameters of nearest shared sites (Sr-Ba, Sr-Pb, Ba-Pb), which are negative where unlike neighbours are commoner than by chance. Where the atoms' sizes differ much, that shell can miss the longer bonds, and since the parameters are normalised by the overall composition they can then pass their usual bounds. An ordering's symmetry copies count as arrangements here. A random arrangement's entropy is 0.174 k per atom.
100 K: E +0.5, F -0.5, S 0.110, C 0.108, lowest 25%, α 0.37 0.10 -0.86
200 K: E +1.0, F -1.7, S 0.156, C 0.035, lowest 1.8%, α 0.20 -0.01 -0.41
300 K: E +1.2, F -3.1, S 0.166, C 0.016, lowest 0.5%, α 0.12 -0.03 -0.28
450 K: E +1.4, F -5.2, S 0.171, C 0.007, lowest 0.2%, α 0.05 -0.05 -0.21
600 K: E +1.4, F -7.5, S 0.172, C 0.004, lowest 0.1%, α 0.02 -0.06 -0.18
750 K: E +1.5, F -9.7, S 0.173, C 0.003, lowest 0.1%, α 0.00 -0.06 -0.16
900 K: E +1.5, F -11.9, S 0.173, C 0.002, lowest 0.1%, α -0.02 -0.07 -0.15
1050 K: E +1.5, F -14.2, S 0.174, C 0.001, lowest 0.1%, α -0.03 -0.07 -0.14
1200 K: E +1.6, F -16.4, S 0.174, C 0.001, lowest under 0.05%, α -0.03 -0.07 -0.13
1500 K: E +1.6, F -20.9, S 0.174, C 0.001, lowest under 0.05%, α -0.04 -0.08 -0.12
1800 K: E +1.6, F -25.4, S 0.174, C 0.000, lowest under 0.05%, α -0.05 -0.08 -0.12

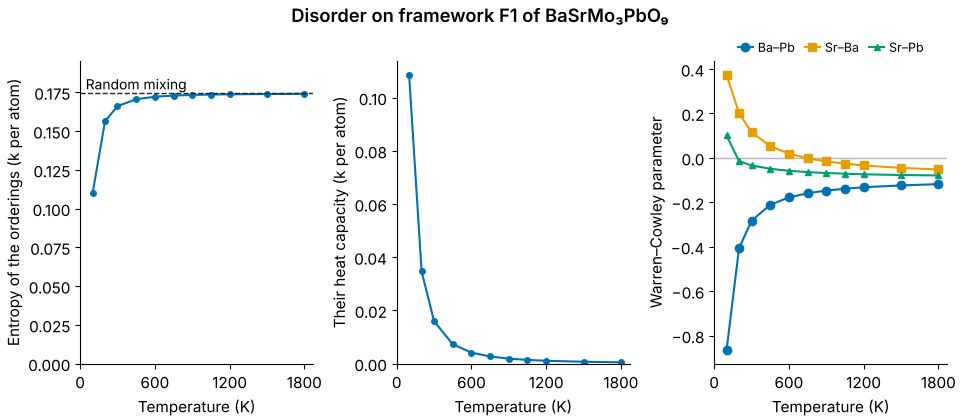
The orderings of framework F1 in equilibrium, without vibrations. Their entropy is 0.166 k per atom at 300 K and 0.173 at 900 K, against 0.174 for random mixing. A negative Warren–Cowley parameter means that unlike neighbours are commoner than by chance.

The lowest ordering of F1:
P4/nmm (origin choice 1); a 5.635, b 5.635, c 11.958, α 90.0, β 90.0, γ 90.0
Ba 2c 0.000 0.500 0.668
Sr 2c 0.000 0.500 0.002
Mo 2b 0.000 0.000 0.500
Mo 4f 0.000 0.000 0.836
Pb 2c 0.000 0.500 0.333
O 4f 0.000 0.000 0.668
O 2a 0.000 0.000 0.000
O 8j 0.251 0.751 0.838
O 4e 0.750 0.250 0.500
Ba has 12 O at 2.82–2.85 Å; Sr has 12 O at 2.75–2.82 Å; Mo has 6 O at 1.96–2.01 Å; Pb has 12 O at 2.82–2.85 Å.
Volume 12.65 Å³/atom. Energy 0.0 meV/atom.

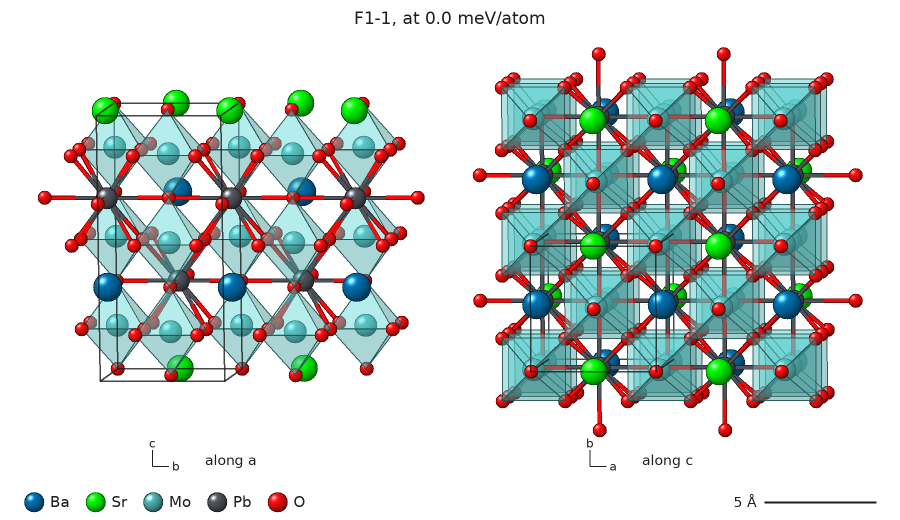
F1-1, at 0.0 meV/atom, seen along a (left) and along c (right), with its conventional cell outlined. Polyhedra are drawn round Mo, and the bonds of Ba and Sr are left out.

The special quasirandom structure of F1, relaxed:
Pmm2; a 7.972, b 7.972, c 11.953, α 90.0, β 90.0, γ 90.0
Ba 1b 0.000 0.500 0.334
Ba 1d 0.500 0.500 0.333
Ba 1a 0.000 0.000 0.333
Ba 1c 0.500 0.000 0.997
Sr 1b 0.000 0.500 0.668
Sr 1d 0.500 0.500 0.668
Sr 1c 0.500 0.000 0.336
Sr 1a 0.000 0.000 0.668
Mo 4i 0.250 0.250 0.502
Mo 4i 0.249 0.252 0.832
Mo 4i 0.251 0.249 0.166
Pb 1b 0.000 0.500 0.005
Pb 1d 0.500 0.500 0.998
Pb 1c 0.500 0.000 0.663
Pb 1a 0.000 0.000 0.997
O 4i 0.248 0.252 0.667
O 4i 0.249 0.252 0.999
O 2g 0.000 0.749 0.830
O 2h 0.500 0.751 0.503
O 2g 0.000 0.750 0.165
O 2h 0.500 0.747 0.830
O 2e 0.252 0.000 0.503
O 2e 0.245 0.000 0.831
O 2f 0.250 0.500 0.829
O 2f 0.250 0.500 0.165
O 4i 0.253 0.247 0.334
O 2g 0.000 0.750 0.504
O 2h 0.500 0.752 0.167
O 2e 0.252 0.000 0.167
O 2f 0.250 0.500 0.504
Ba has 12 O at 2.82–2.86 Å; Sr has 12 O at 2.75–2.83 Å; Mo has 6 O at 1.97–2.01 Å; Pb has 12 O at 2.75–2.90 Å.
Volume 12.66 Å³/atom. Energy +1.4 meV/atom.

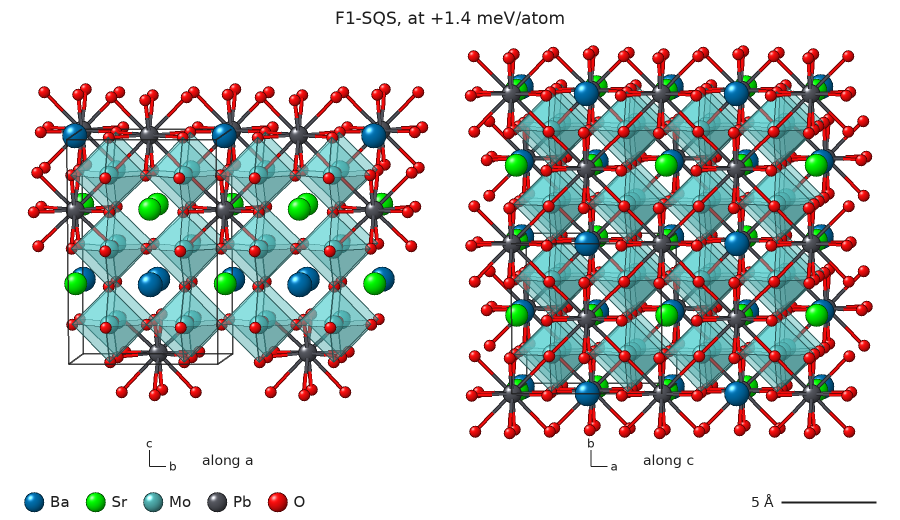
F1-SQS, at +1.4 meV/atom, seen along a (left) and along c (right), with its conventional cell outlined. Polyhedra are drawn round Mo, and the bonds of Ba and Sr are left out.

## Framework F2

Framework F2 was taken from state S1243. In its cell of 60 atoms, Sr, Ba and Pb share sites, which gives 34650 arrangements. With the shared sites taken as alike it has space group C2/m, and 12 symmetry operations map the cell on itself. 1116 distinct ones were relaxed. A lattice cluster expansion proposed most of them, by importance sampling, but every energy is the potential's own.

At 300 K, kT = 0.02585 eV. For F2, the 10 largest terms g exp(−ΔE/kT), with ΔE in eV for the cell of 60 atoms above its lowest ordering, and g the number of arrangements that an ordering stands for:
3 × exp(−0.0000/0.02585) = 3
3 × exp(−0.0000/0.02585) = 3
6 × exp(−0.0440/0.02585) = 1.095
12 × exp(−0.0869/0.02585) = 0.4165
12 × exp(−0.0872/0.02585) = 0.4117
12 × exp(−0.0998/0.02585) = 0.2523
12 × exp(−0.1030/0.02585) = 0.2231
6 × exp(−0.0903/0.02585) = 0.1825
12 × exp(−0.1111/0.02585) = 0.1635
12 × exp(−0.1115/0.02585) = 0.1608
The other 1106 orderings add 2.883.
Z = 11.79, so F = −kT ln Z = -0.0638 eV for the cell, or -1.06 meV/atom. The mean ΔE is 0.0594 eV, so S = ln Z + ⟨ΔE⟩/kT = 2.467 + 2.297 = 4.764 k for the cell, against ln 34650 = 10.453 k for a random arrangement.

At 900 K, kT = 0.07756 eV. For F2, the 10 largest terms g exp(−ΔE/kT), with ΔE in eV for the cell of 60 atoms above its lowest ordering, and g the number of arrangements that an ordering stands for:
45.61 × exp(−0.1561/0.07756) = 6.097
12 × exp(−0.0869/0.07756) = 3.914
12 × exp(−0.0872/0.07756) = 3.899
44.97 × exp(−0.1994/0.07756) = 3.439
6 × exp(−0.0440/0.07756) = 3.403
12 × exp(−0.0998/0.07756) = 3.312
12 × exp(−0.1030/0.07756) = 3.179
88.91 × exp(−0.2595/0.07756) = 3.132
80.33 × exp(−0.2549/0.07756) = 3.003
3 × exp(−0.0000/0.07756) = 3
The other 1106 orderings add 521.7.
Z = 558.1, so F = −kT ln Z = -0.4905 eV for the cell, or -8.18 meV/atom. The mean ΔE is 0.2495 eV, so S = ln Z + ⟨ΔE⟩/kT = 6.325 + 3.218 = 9.542 k for the cell, against ln 34650 = 10.453 k for a random arrangement.

For F2 against temperature: the mean energy and the free energy of the arrangements (meV/atom above the lowest state, without vibrations), their entropy and heat capacity (k per atom), the lowest ordering's share, and the Warren–Cowley parameters of nearest shared sites (Sr-Ba, Sr-Pb, Ba-Pb), which are negative where unlike neighbours are commoner than by chance. Where the atoms' sizes differ much, that shell can miss the longer bonds, and since the parameters are normalised by the overall composition they can then pass their usual bounds. An ordering's symmetry copies count as arrangements here. A random arrangement's entropy is 0.174 k per atom.
100 K: E +10.7, F +10.5, S 0.031, C 0.003, lowest 50%, α 0.20 0.20 -0.29
200 K: E +10.9, F +10.2, S 0.042, C 0.049, lowest 43%, α 0.18 0.19 -0.35
300 K: E +11.7, F +9.7, S 0.079, C 0.130, lowest 25%, α 0.15 0.18 -0.45; 5.7% rests on samples worth 19 independent ones
450 K: E +13.2, F +8.3, S 0.127, C 0.085, lowest 6.9%, α 0.11 0.09 -0.48; 23% rests on samples worth 62 independent ones
600 K: E +14.0, F +6.5, S 0.145, C 0.048, lowest 2.3%, α 0.08 0.02 -0.44; 36% rests on samples worth 119 independent ones
750 K: E +14.5, F +4.6, S 0.154, C 0.032, lowest 1.0%, α 0.05 -0.03 -0.40; 44% rests on samples worth 172 independent ones
900 K: E +14.9, F +2.6, S 0.159, C 0.024, lowest 0.5%, α 0.04 -0.05 -0.36; 50% rests on samples worth 214 independent ones
1050 K: E +15.2, F +0.5, S 0.162, C 0.019, lowest 0.3%, α 0.02 -0.07 -0.33; 53% rests on samples worth 246 independent ones
1200 K: E +15.4, F -1.6, S 0.165, C 0.016, lowest 0.2%, α 0.01 -0.08 -0.31; 56% rests on samples worth 268 independent ones
1500 K: E +15.7, F -5.9, S 0.168, C 0.011, lowest 0.1%, α -0.01 -0.09 -0.27; 60% rests on samples worth 295 independent ones
1800 K: E +16.0, F -10.3, S 0.169, C 0.008, lowest 0.1%, α -0.02 -0.09 -0.24; 63% rests on samples worth 308 independent ones

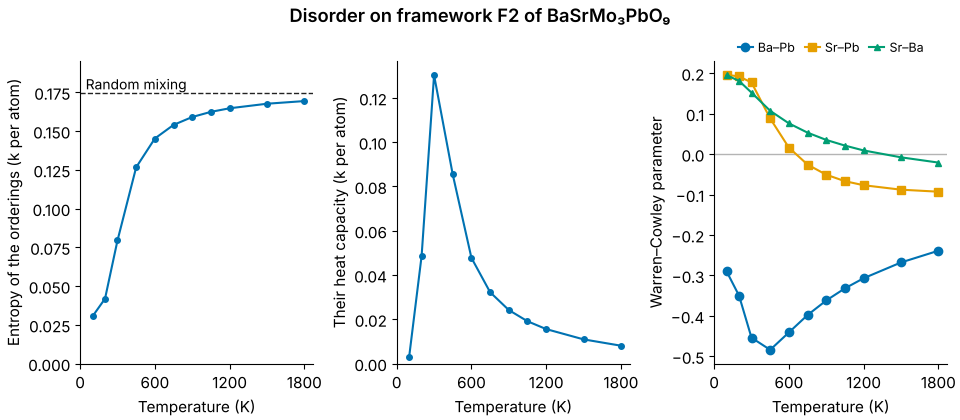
The orderings of framework F2 in equilibrium, without vibrations. Their entropy is 0.079 k per atom at 300 K and 0.159 at 900 K, against 0.174 for random mixing. A negative Warren–Cowley parameter means that unlike neighbours are commoner than by chance.

The lowest ordering of F2:
P-1; a 6.983, b 7.405, c 7.468, α 98.9, β 91.9, γ 92.7
Ba 2i 0.169 0.043 0.799
Sr 2i 0.489 0.637 0.846
Mo 2i 0.337 0.728 0.442
Mo 2i 0.001 0.608 0.892
Mo 2i 0.666 0.055 0.781
Pb 2i 0.846 0.685 0.511
O 2i 0.156 0.796 0.046
O 2i 0.501 0.734 0.230
O 2i 0.806 0.575 0.074
O 2i 0.160 0.548 0.296
O 1d 0.500 0.000 0.000
O 2i 0.821 0.819 0.821
O 2i 0.505 0.119 0.377
O 2i 0.841 0.073 0.577
O 2i 0.838 0.331 0.336
O 1h 0.500 0.500 0.500
Ba has 11 O at 2.77–2.90 Å; Sr has 11 O at 2.63–3.01 Å; Mo has 6 O at 1.91–2.18 Å; Pb has 6 O at 2.39–2.84 Å (uncounted ones from 2.89); Mo–Mo contacts of 2.44–2.49 Å.
Volume 12.69 Å³/atom. Energy +10.7 meV/atom.

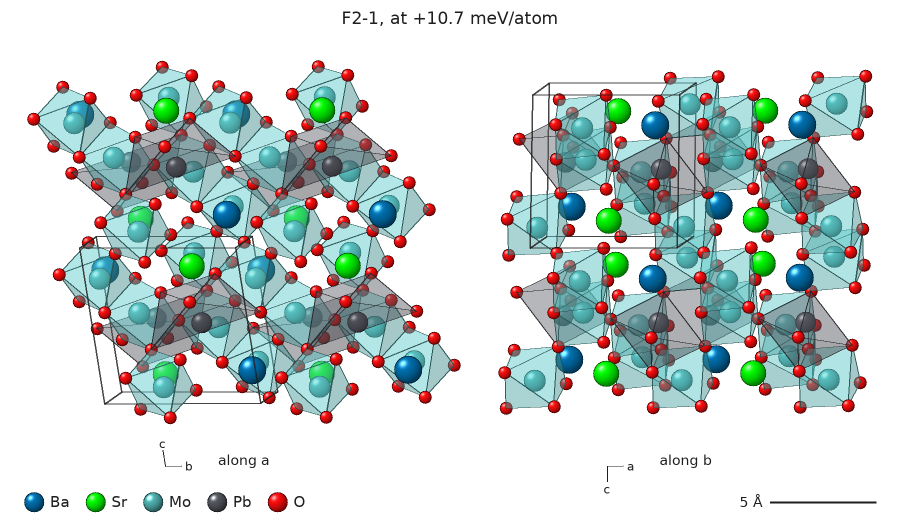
F2-1, at +10.7 meV/atom, seen along a (left) and along b (right), with its conventional cell outlined. Polyhedra are drawn round Mo and Pb, and the bonds of Ba and Sr are left out.

The special quasirandom structure of F2, relaxed:
P1; a 9.673, b 9.932, c 10.062, α 68.9, β 63.5, γ 64.1
Ba 0.911 0.056 0.269
Ba 0.752 0.622 0.384
Ba 0.915 0.777 0.564
Ba 0.081 0.221 0.442
Sr 0.249 0.394 0.601
Sr 0.087 0.934 0.737
Sr 0.409 0.547 0.776
Sr 0.258 0.106 0.900
Mo 0.002 0.606 0.888
Mo 0.839 0.222 0.940
Mo 0.664 0.277 0.556
Mo 0.494 0.891 0.616
Mo 0.835 0.441 0.721
Mo 0.664 0.061 0.775
Mo 0.497 0.107 0.394
Mo 0.330 0.725 0.447
Mo 0.164 0.777 0.056
Mo 0.007 0.387 0.106
Mo 0.330 0.944 0.224
Mo 0.169 0.557 0.276
Pb 0.733 0.891 0.078
Pb 0.597 0.452 0.241
Pb 0.565 0.703 0.931
Pb 0.436 0.278 0.083
O 0.919 0.295 0.035
O 0.828 0.587 0.091
O 0.511 0.746 0.250
O 0.915 0.538 0.796
O 0.336 0.830 0.837
O 0.497 0.498 0.497
O 0.579 0.962 0.711
O 0.990 0.756 0.258
O 0.675 0.910 0.419
O 0.581 0.206 0.460
O 0.004 0.499 0.501
O 0.655 0.664 0.680
O 0.756 0.127 0.867
O 0.654 0.419 0.918
O 0.844 0.078 0.577
O 0.250 0.872 0.127
O 0.169 0.662 0.668
O 0.838 0.838 0.837
O 0.409 0.795 0.547
O 0.316 0.093 0.597
O 0.018 0.244 0.741
O 0.408 0.040 0.301
O 0.825 0.338 0.329
O 0.010 0.001 0.989
O 0.086 0.461 0.203
O 0.483 0.258 0.753
O 0.180 0.405 0.900
O 0.091 0.701 0.956
O 0.504 0.001 0.003
O 0.166 0.164 0.163
O 0.251 0.628 0.372
O 0.150 0.923 0.426
O 0.345 0.578 0.071
O 0.749 0.372 0.626
O 0.660 0.168 0.163
O 0.336 0.332 0.330
Ba has 11 O at 2.66–2.98 Å; Sr has 11 O at 2.55–2.99 Å; Mo has 6 O at 1.92–2.19 Å; Pb has 5 O at 2.32–2.73 Å; Mo–Mo contacts of 2.46–2.50 Å.
Volume 12.69 Å³/atom. Energy +17.3 meV/atom.

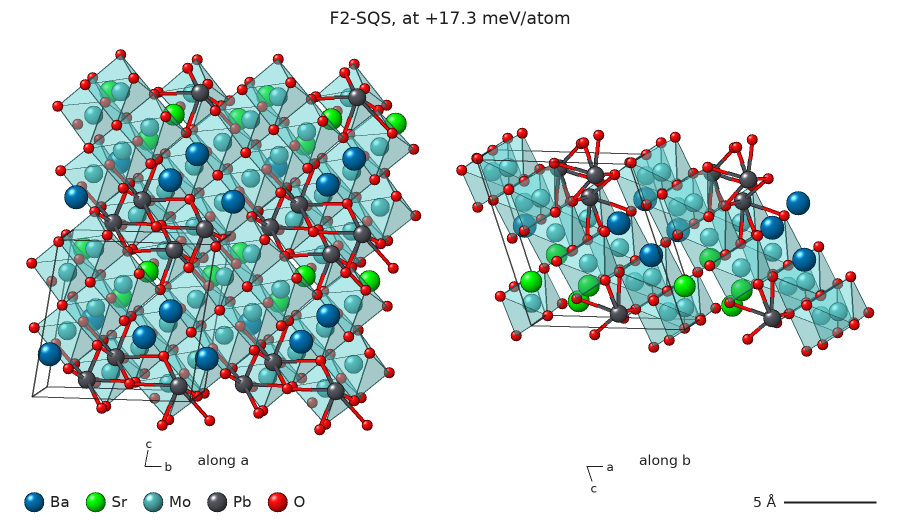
F2-SQS, at +17.3 meV/atom, seen along a (left) and along b (right), with its conventional cell outlined. Polyhedra are drawn round Mo, and the bonds of Ba and Sr are left out.

## Framework F3

Framework F3 was taken from state S1249. In its cell of 30 atoms, Sr, Ba and Pb share sites, which gives 90 arrangements. With the shared sites taken as alike it has space group Cmcm, and 8 symmetry operations map the cell on itself. Symmetry leaves 27 distinct ones, and all were relaxed.

At 300 K, kT = 0.02585 eV. For F3, the 10 largest terms g exp(−ΔE/kT), with ΔE in eV for the cell of 30 atoms above its lowest ordering, and g the number of arrangements that an ordering stands for:
2 × exp(−0.0000/0.02585) = 2
2 × exp(−0.0169/0.02585) = 1.042
2 × exp(−0.0288/0.02585) = 0.6572
4 × exp(−0.0475/0.02585) = 0.6372
2 × exp(−0.0296/0.02585) = 0.6362
4 × exp(−0.0515/0.02585) = 0.5448
4 × exp(−0.0625/0.02585) = 0.3571
4 × exp(−0.0689/0.02585) = 0.2786
4 × exp(−0.0851/0.02585) = 0.1487
4 × exp(−0.0955/0.02585) = 0.0994
The other 17 orderings add 0.3367.
Z = 6.738, so F = −kT ln Z = -0.0493 eV for the cell, or -1.64 meV/atom. The mean ΔE is 0.0321 eV, so S = ln Z + ⟨ΔE⟩/kT = 1.908 + 1.242 = 3.150 k for the cell, against ln 90 = 4.500 k for a random arrangement.

At 900 K, kT = 0.07756 eV. For F3, the 10 largest terms g exp(−ΔE/kT), with ΔE in eV for the cell of 30 atoms above its lowest ordering, and g the number of arrangements that an ordering stands for:
4 × exp(−0.0475/0.07756) = 2.168
4 × exp(−0.0515/0.07756) = 2.058
2 × exp(−0.0000/0.07756) = 2
4 × exp(−0.0625/0.07756) = 1.788
4 × exp(−0.0689/0.07756) = 1.646
2 × exp(−0.0169/0.07756) = 1.609
2 × exp(−0.0288/0.07756) = 1.38
2 × exp(−0.0296/0.07756) = 1.365
4 × exp(−0.0851/0.07756) = 1.335
4 × exp(−0.0955/0.07756) = 1.167
The other 17 orderings add 8.314.
Z = 24.83, so F = −kT ln Z = -0.2491 eV for the cell, or -8.30 meV/atom. The mean ΔE is 0.0767 eV, so S = ln Z + ⟨ΔE⟩/kT = 3.212 + 0.989 = 4.201 k for the cell, against ln 90 = 4.500 k for a random arrangement.

For F3 against temperature: the mean energy and the free energy of the arrangements (meV/atom above the lowest state, without vibrations), their entropy and heat capacity (k per atom), the lowest ordering's share, and the Warren–Cowley parameters of nearest shared sites (Sr-Ba, Sr-Pb, Ba-Pb), which are negative where unlike neighbours are commoner than by chance. Where the atoms' sizes differ much, that shell can miss the longer bonds, and since the parameters are normalised by the overall composition they can then pass their usual bounds. An ordering's symmetry copies count as arrangements here. A random arrangement's entropy is 0.150 k per atom.
100 K: E +19.3, F +18.9, S 0.046, C 0.043, lowest 82%, α 0.26 -0.79 -0.70
200 K: E +19.7, F +18.3, S 0.083, C 0.057, lowest 48%, α 0.18 -0.62 -0.61
300 K: E +20.2, F +17.5, S 0.105, C 0.050, lowest 30%, α 0.15 -0.46 -0.55
450 K: E +20.8, F +16.0, S 0.123, C 0.036, lowest 18%, α 0.12 -0.35 -0.47
600 K: E +21.2, F +14.4, S 0.132, C 0.027, lowest 13%, α 0.08 -0.31 -0.41
750 K: E +21.5, F +12.6, S 0.137, C 0.020, lowest 10%, α 0.05 -0.29 -0.37
900 K: E +21.7, F +10.8, S 0.140, C 0.016, lowest 8.1%, α 0.03 -0.28 -0.34
1050 K: E +21.9, F +9.0, S 0.142, C 0.013, lowest 7.0%, α 0.01 -0.28 -0.33
1200 K: E +22.0, F +7.2, S 0.144, C 0.010, lowest 6.2%, α 0.00 -0.27 -0.31
1500 K: E +22.3, F +3.4, S 0.146, C 0.007, lowest 5.2%, α -0.02 -0.27 -0.29
1800 K: E +22.4, F -0.4, S 0.147, C 0.005, lowest 4.6%, α -0.04 -0.26 -0.28

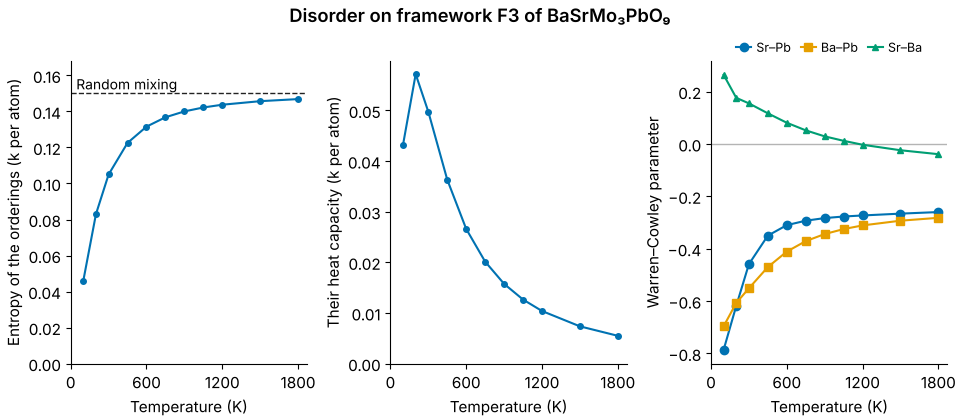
The orderings of framework F3 in equilibrium, without vibrations. Their entropy is 0.105 k per atom at 300 K and 0.140 at 900 K, against 0.150 for random mixing. A negative Warren–Cowley parameter means that unlike neighbours are commoner than by chance.

The lowest ordering of F3:
P-1; a 5.723, b 5.726, c 13.669, α 89.9, β 90.0, γ 60.3
Ba 2i 0.161 0.663 0.403
Sr 2i 0.159 0.661 0.102
Mo 2i 0.827 0.327 0.157
Mo 2i 0.171 0.668 0.663
Mo 1d 0.500 0.000 0.000
Mo 1f 0.500 0.000 0.500
Pb 2i 0.467 0.976 0.251
O 2i 0.346 0.841 0.910
O 2i 0.663 0.655 0.073
O 2i 0.841 0.850 0.925
O 2i 0.964 0.996 0.753
O 2i 0.999 0.510 0.756
O 2i 0.504 0.542 0.246
O 2i 0.167 0.161 0.418
O 2i 0.338 0.331 0.582
O 2i 0.338 0.834 0.586
Ba has 12 O at 2.73–3.04 Å; Sr has 11 O at 2.54–2.95 Å; Mo has 6 O at 1.92–2.07 Å; Pb has 7 O at 2.39–2.86 Å (uncounted ones from 2.92); Mo–Mo contacts of 2.47 Å.
Volume 12.97 Å³/atom. Energy +19.1 meV/atom.

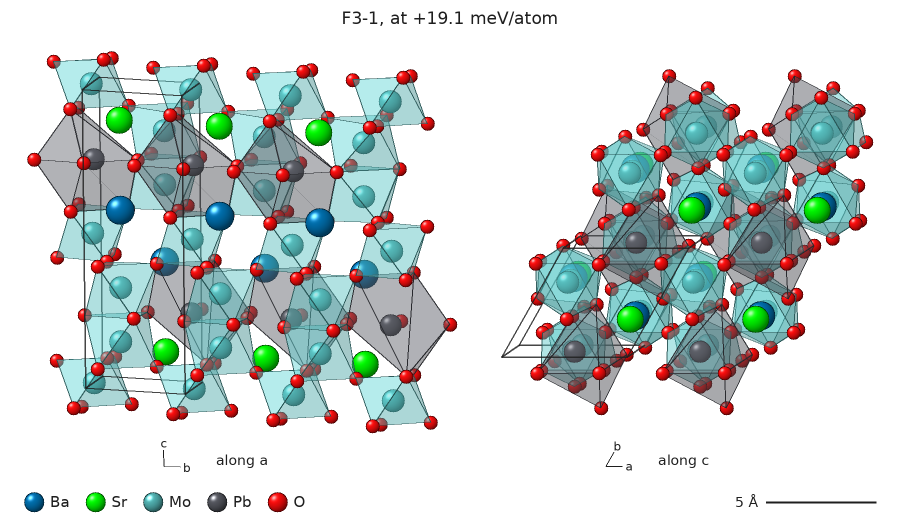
F3-1, at +19.1 meV/atom, seen along a (left) and along c (right), with its conventional cell outlined. Polyhedra are drawn round Mo and Pb, and the bonds of Ba and Sr are left out.

The special quasirandom structure of F3, relaxed:
P3; a 5.723, b 5.723, c 13.672, α 90.0, β 90.0, γ 120.0
Ba 1c 0.667 0.333 0.588
Ba 1a 0.000 0.000 0.752
Sr 1a 0.000 0.000 0.250
Sr 1b 0.333 0.667 0.096
Mo 1b 0.333 0.667 0.846
Mo 1c 0.667 0.333 0.158
Mo 1c 0.667 0.333 0.340
Mo 1a 0.000 0.000 0.004
Mo 1a 0.000 0.000 0.500
Mo 1b 0.333 0.667 0.658
Pb 1c 0.667 0.333 0.879
Pb 1b 0.333 0.667 0.376
O 3d 0.821 0.674 0.088
O 3d 0.668 0.843 0.923
O 3d 0.002 0.526 0.250
O 3d 0.503 0.507 0.754
O 3d 0.159 0.831 0.583
O 3d 0.848 0.175 0.414
Ba has 12 O at 2.81–2.91 Å; Sr has 12 O at 2.67–3.00 Å; Mo has 6 O at 1.94–2.09 Å; Pb has 3 or 6 O at 2.39–2.85 Å (uncounted ones from 2.87); Mo–Mo contacts of 2.49–2.57 Å.
Volume 12.93 Å³/atom. Energy +21.4 meV/atom.

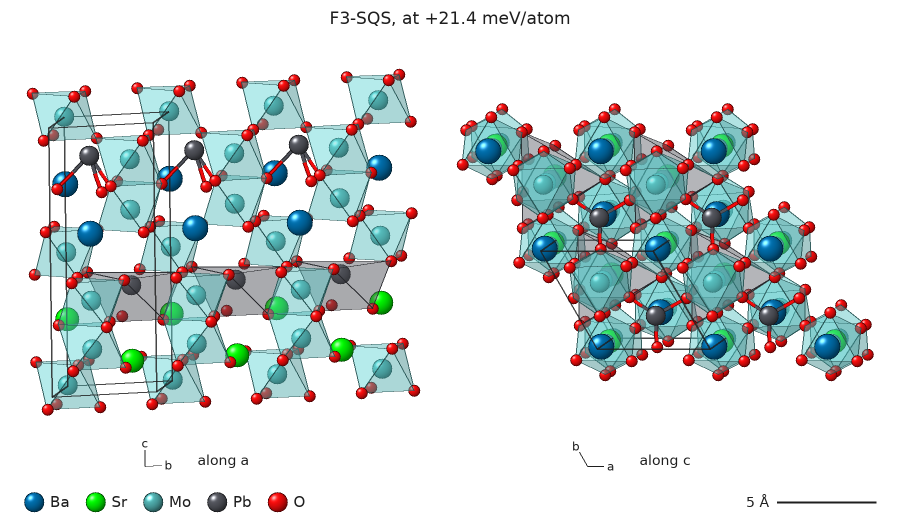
F3-SQS, at +21.4 meV/atom, seen along a (left) and along c (right), with its conventional cell outlined. Polyhedra are drawn round Mo and Pb where four to nine neighbours enclose it, and the bonds of Ba and Sr are left out.

## Competing phases

302 phases of these elements were relaxed in the same potential. They are known or predicted structures, some with an element swapped. The lowest mixture of them with the composition BaSrMo3PbO9, by shares of the atoms, with formation energies in eV per atom:
0.4000 of BaMoO4 (I41/a), -2.6770
0.3000 of SrMoO4 (I41/a), -2.6831
0.2333 of SrMo5O8 (P21/c), -2.0932
0.0667 of Pb (Fm-3m), 0.0000
The mixture's formation energy is -2.3641 and that of the lowest state of BaSrMo3PbO9 is -2.2581 eV per atom, so the crystal lies 106.0 meV/atom above the mixture at 0 K, without zero-point energy. At 0 K in this potential, BaSrMo3PbO9 is unstable against decomposition into BaMoO4, SrMoO4, SrMo5O8 and Pb. A competing phase that the list lacks would raise that height.

Other phases, with the space group that each started in, its formation energy in eV per atom and its height in meV per atom above that mixture's plane, which isn't unique, as the mixture has fewer phases than elements:
BaMoO3 (Pm-3m) -2.609, 0
Ba3SrMo4O16 (P1) -2.674, +5
Pb (P63/mmc) 0.005, +5
Pb (P63/mmc) 0.009, +9
BaSrMo2O6 (Fm-3m) -2.593, +20
Ba3Sr5Mo8O24 (P4/mmm) -2.594, +20
Ba3Mo2O9 (R-3c) -2.753, +23
BaSr3Mo4O12 (P4/mmm) -2.591, +24
BaMo6O10 (Pnma) -2.068, +25
BaSr4Mo5O15 (P4/mmm) -2.590, +26
BaSr7Mo8O24 (Pm-3m) -2.588, +28
SrMoO3 (C2/m) -2.585, +31
SrMoO3 (Imma) -2.585, +32
SrMoO3 (Pm-3m) -2.585, +32
BaMoO4 (Pnma) -2.640, +37
Ba4Mo3O10 (I4/mmm) -2.648, +51
SrMoO4 (P21/c) -2.631, +52
Ba2MoO5 (Pna21) -2.795, +54
Sr4Mo3O10 (Cmce) -2.643, +64
BaMoO4 (C2/m) -2.608, +69
Ba3Mo2O7 (I4/mmm) -2.664, +72
Sr3Mo2O7 (I4/mmm) -2.667, +78
Mo5PbO8 (P21/c) -1.735, +90
Ba2SrMoO6 (P21/c) -2.852, +104
SrMoO4 (C2/m) -2.574, +109
Sr2MoO4 (I4/mmm) -2.722, +114
Sr3MoO6 (P1) -2.850, +114
MoO2 (P21/c) -1.991, +115
Ba2MoO4 (I4/mmm) -2.696, +130
Mo2O3 (R-3c) -1.782, +142
Ba5Mo2O10 (Cc) -2.751, +149
Sr3MoO6 (R-3) -2.814, +149
Ba3Mo2O8 (R-3m) -2.601, +156
Mo6O11 (P-1) -1.893, +159
Ba3MoO6 (P21/c) -2.768, +184
Ba6Mo3O14 (P3) -2.650, +192
BaPb12 (I4/mmm) -0.093, +192
SrMo4Pb3O16 (P1) -2.020, +194
MoO2 (P42/mnm) -1.911, +194
BaMo3O10 (P21) -2.245, +235
BaMo3O10 (P21/c) -2.245, +235
Ba2Pb17 (R-3m) -0.137, +254
BaPb8 (I4/mmm) -0.156, +256
MoPbO4 (I41/a) -1.799, +259
Ba3MoO6 (Fm-3m) -2.685, +267
SrPb7 (Fm-3m) -0.189, +280
MoPbO4 (P21/c) -1.774, +284
SrPb8 (I4/mmm) -0.132, +285
Mo (Im-3m) 0.000, +287
MoPbO3 (Pm-3m) -1.578, +288
MoPb2O5 (C2/m) -1.630, +290
BaPb5 (P6/mmm) -0.295, +324
SrO (Fm-3m) -3.050, +333
MoPb5O8 (P21/c) -1.393, +350
Mo2O5 (Pmmn) -1.885, +350
BaPb5 (Imma) -0.267, +353
Mo17O47 (Pba2) -1.929, +361
Sr4PbO5 (I4) -2.644, +364
Mo4O11 (P21/c) -1.921, +367
BaPb3O4 (P-62c) -1.605, +367
Mo4O11 (Pna21) -1.917, +370
Mo4O11 (Pnma) -1.916, +371
Sr5PbO6 (C2/m) -2.699, +372
SrO (Cmcm) -3.009, +374
Mo9O25 (P2/c) -1.918, +375
Mo17O47 (P1) -1.914, +376
Mo5O14 (P21/c) -1.916, +380
BaSr5O6 (C2/m) -3.000, +380
Sr3PbO4 (I4/mmm) -2.530, +385
Ba7Pb17O24 (Pm) -1.663, +386
BaSr4O5 (C2/m) -2.992, +388
BaPb4 (Cmcm) -0.354, +390
BaPbO2 (P21/c) -2.046, +390
Mo3O8 (Cmmm) -1.881, +390
SrPb5 (P6/mmm) -0.233, +392
Mo8O23 (P2/c) -1.918, +393
SrPbO2 (P21/m) -2.051, +394
Mo9O26 (C2/c) -1.917, +396
Mo9O26 (P2/c) -1.916, +397
Mo3O8 (Cmmm) -1.869, +401
PbO (Pbcm) -1.102, +405
PbO (P4/nmm) -1.102, +406
BaSr3O4 (Cmmm) -2.973, +406
PbO (Pca21) -1.099, +408
PbO (Pbcm) -1.098, +409
Sr2PbO3 (Immm) -2.345, +413
BaSr2O3 (P-3m1) -2.962, +416
BaPbO2 (C2/c) -2.016, +421
BaSr3O4 (Pm-3m) -2.956, +423
MoO3 (P21/c) -1.909, +424
MoO3 (Pnma) -1.909, +424
Mo3O8 (P2/c) -1.841, +429
Sr6PbO8 (Fm-3m) -2.676, +433
Ba3Pb11 (Immm) -0.363, +434
MoO3 (Cmcm) -1.897, +436
SrPb4 (Cmcm) -0.306, +445
BaSrO2 (R-3m) -2.925, +450
Ba3Sr4O7 (Immm) -2.925, +450
BaPb3 (R-3m) -0.470, +459
Ba3PbO4 (C2/m) -2.440, +461
BaPb3 (P63/mmc) -0.468, +461
BaPb3 (P4mm) -0.459, +470
Ba2PbO3 (P-1) -2.275, +472
Sr4PbO6 (R-3c) -2.534, +475
Ba2SrO3 (Fddd) -2.893, +479
BaSrO2 (P4/mmm) -2.896, +479
Ba4SrPb15 (P4mm) -0.449, +481
BaPb3 (Pm-3m) -0.438, +491
Ba4PbO5 (I4) -2.497, +496
Ba3SrO4 (Cmmm) -2.872, +498
Ba4SrO5 (I4/m) -2.870, +499
BaSrPb6 (P3m1) -0.433, +501
Ba5SrO6 (C2/m) -2.865, +503
BaSr2Pb9 (P4mm) -0.428, +507
Sr2PbO4 (Pbam) -2.287, +508
BaSrPb6 (P4/mmm) -0.425, +509
Ba3SrO4 (Pm-3m) -2.860, +510
BaSr3Pb12 (P4mm) -0.425, +511
BaSr4Pb15 (P4mm) -0.423, +513
BaO (Fm-3m) -2.844, +522
SrPb3 (P4mm) -0.415, +523
SrPb3 (Pm-3m) -0.413, +526
SrPb3 (R-3m) -0.407, +531
Ba4PbO6 (R-3c) -2.463, +533
Ba2PbO4 (I4/mmm) -2.247, +537
BaO (Cmcm) -2.828, +538
Sr2PbO4 (P42/ncm) -2.246, +549
Sr2PbO4 (Pccn) -2.246, +549
BaO (P63/mmc) -2.816, +550
Sr2PbO4 (Cmce) -2.241, +554
Ba3Pb2O6 (I4/mmm) -2.092, +566
Ba3Pb2O7 (Cmcm) -2.112, +576
Sr3Pb2O7 (Cmcm) -2.103, +594
Ba4Pb3O10 (I4/mmm) -2.049, +599
Ba2PbO4 (Pbam) -2.169, +615
Pb5O6 (P21/c) -1.023, +621
SrPbO3 (Pnma) -1.925, +634
BaPbO3 (I4/mcm) -1.917, +635
BaPbO3 (C2/m) -1.917, +635
BaPbO3 (Imma) -1.917, +635
BaPbO3 (Pnma) -1.917, +635
Ba4Pb4O11 (Pm) -1.885, +643
BaSrPb2O6 (Pmc21) -1.911, +644
SrPbO3 (Imma) -1.906, +653
BaO (P4/nmm) -2.707, +658
SrPbO3 (I4/mcm) -1.893, +667
BaPb2 (P-3m1) -0.570, +669
Pb3O4 (P42/mbc) -1.050, +672
Pb3O4 (Pbam) -1.050, +672
BaPb2 (Pnma) -0.565, +674
Pb3O4 (Pbam) -1.021, +702
BaPb2 (I41/amd) -0.502, +737
Sr2Pb3O8 (C2/m) -1.692, +740
Ba3Pb5 (Cmcm) -0.639, +754
Ba2Pb3O8 (C2/m) -1.671, +756
Mo (Fm-3m) 0.476, +763
SrPb2 (Pnma) -0.476, +775
Pb2O3 (P21/c) -1.003, +806
SrPb2 (P-3m1) -0.443, +808
Pb2O3 (P21/m) -0.981, +828
Mo (P2/c) 0.551, +838
Sr3Pb5 (Cmcm) -0.550, +858
Ba2Pb3 (P4/mbm) -0.623, +864
Sr2Pb7O16 (R-3) -1.316, +914
Ba3Pb4 (P42/mnm) -0.657, +936
Ba3Pb4 (Cmmm) -0.657, +936
Sr2Pb3 (P4/mbm) -0.564, +937
Pb3O5 (Cmce) -0.904, +980
Sr3Pb4 (Cmcm) -0.567, +1042
BaO2 (I4/mmm) -2.172, +1076
SrO2 (C2/c) -2.176, +1085
SrO2 (I4/mmm) -2.169, +1091
SrO2 (C2/c) -2.169, +1092
SrO2 (Pnma) -2.159, +1102
BaO2 (Pnma) -2.139, +1109
PbO2 (Pbcn) -0.898, +1112
PbO2 (P42/mnm) -0.896, +1113
BaSrO4 (C2/m) -2.138, +1117
BaPb (Cmcm) -0.735, +1123
BaO2 (P21/c) -2.090, +1158
BaSrPb2 (Amm2) -0.696, +1171
Sr3PbO (Pm-3m) -1.653, +1202
SrPb (Cmcm) -0.670, +1206
SrPb (Pnma) -0.650, +1227
Ba3PbO (Pnma) -1.595, +1238
Ba3PbO (Pm-3m) -1.593, +1239
Ba3O2 (I41md) -2.151, +1285
Ba5Pb4 (Pnma) -0.699, +1365
Ba5Pb4 (C2/m) -0.698, +1367
Ba2Sr3Pb4 (P21/c) -0.706, +1371
Sr5Pb4 (Pnma) -0.663, +1422
Ba3Pb2 (P43212) -0.697, +1532
Sr9Pb3O2 (P-3m1) -1.270, +1573
Ba9Pb3O2 (P-3m1) -1.212, +1608
Ba5Pb3 (P4/ncc) -0.688, +1635
Sr3Pb2 (P4/mbm) -0.616, +1635
Ba5Pb3 (I4/mcm) -0.687, +1636
Ba2O (Ibam) -1.846, +1636
Ba2O (P4/nmm) -1.801, +1682
Sr5Pb3 (I4/mcm) -0.660, +1685
Ba5Pb3 (P63/mcm) -0.634, +1689
Sr5Pb3 (P63/mcm) -0.629, +1717
Sr6Pb2O (P21/c) -1.070, +1767
Ba6Pb2O (P21/c) -1.036, +1776
BaSrPb (Pnma) -0.695, +1794
Ba2Pb (Pnma) -0.677, +1800
BaSr3Pb2 (Pmc21) -0.673, +1823
Sr2Pb (Pnma) -0.657, +1845
Ba2Pb (Fm-3m) -0.615, +1863
Sr2Pb (Fm-3m) -0.623, +1879
BaO4 (P21/c) -1.177, +1978
Sr5Pb2 (C2/c) -0.516, +2164
BaO6 (C2/c) -0.745, +2370
BaO10 (P4/mcc) -0.359, +2720
BaO10 (P4/mmm) -0.345, +2734
O2 (C2/m) 0.000, +3015
O2 (P41212) 0.000, +3015
Ba (Im-3m) 0.000, +3716
Ba (Cmcm) 0.000, +3716
Ba13Sr2 (P-1) 0.001, +3722
Ba6Sr (R-3m) 0.001, +3723
Ba5Sr (Cmmm) 0.001, +3724
Ba4Sr (R-3m) 0.002, +3725
Ba3Sr (P2/m) 0.001, +3727
Ba3Sr (Fm-3m) 0.002, +3728
Ba5Sr2 (R-3m) 0.002, +3728
Ba (Fm-3m) 0.014, +3731
Ba5Sr3 (Cmmm) 0.002, +3732
Ba2Sr (I4/mmm) 0.006, +3734
Ba8Sr (I4/mmm) 0.014, +3734
Ba7Sr (Fm-3m) 0.014, +3735
Ba7Sr5 (C2/m) 0.005, +3736
Ba13Sr3 (Amm2) 0.014, +3737
Ba4Sr3 (I4/mmm) 0.006, +3738
Ba7Sr2 (P-31m) 0.013, +3738
Ba3Sr (P63/mmc) 0.012, +3738
Ba5Sr4 (I4/mmm) 0.006, +3738
BaSr (Cmmm) 0.004, +3739
Ba8Sr3 (C2/m) 0.013, +3739
Ba3Sr (I4/mmm) 0.014, +3739
BaSr (P4/mmm) 0.006, +3740
BaSr (C2/m) 0.008, +3742
BaSr (Cm) 0.008, +3743
Ba3Sr2 (R-3m) 0.013, +3744
Ba4Sr5 (I4/mmm) 0.008, +3744
Ba5Sr7 (C2/m) 0.007, +3745
Ba3Sr5 (Cmmm) 0.007, +3747
BaSr2 (I4/mmm) 0.006, +3747
Ba3Sr4 (I4/mmm) 0.010, +3747
Ba3Sr7 (Amm2) 0.006, +3748
Ba2Sr3 (R-3m) 0.010, +3748
Ba2Sr5 (C2/m) 0.006, +3748
BaSr3 (I4/mmm) 0.005, +3749
BaSr5 (C2/m) 0.003, +3749
BaSr8 (I4/mmm) 0.001, +3750
BaSr2 (C2/m) 0.010, +3750
Ba2Sr7 (P-31m) 0.006, +3750
BaSr3 (P63/mmc) 0.007, +3751
BaSr2 (C2/m) 0.010, +3751
BaSr11 (P4/mmm) 0.001, +3751
BaSr3 (Fm-3m) 0.008, +3751
BaSr4 (R-3m) 0.006, +3751
BaSr12 (I4/m) 0.001, +3751
BaSr7 (Fm-3m) 0.003, +3752
BaSr15 (P4/mmm) 0.001, +3752
BaSr19 (P4/mmm) 0.001, +3752
Sr (Fm-3m) 0.000, +3753
BaSr17 (C2/m) 0.002, +3753
Ba2Sr7 (P-3m1) 0.009, +3754
Sr (P63/mmc) 0.002, +3755
BaSr4 (C2/m) 0.010, +3756
Sr (P63/mmc) 0.004, +3757
Ba3Sr13 (Amm2) 0.012, +3758
BaSr5 (C2/m) 0.012, +3759
BaSr6 (R-3) 0.012, +3759
BaSr7 (P4/mmm) 0.012, +3760
Ba2Sr13 (P-1) 0.013, +3761
BaSr8 (C2/m) 0.014, +3762
BaSr9 (P4/mmm) 0.013, +3762
Sr (Im-3m) 0.014, +3767
Ba6Sr7 (R-3m) 0.048, +3784
Ba11Sr3 (Immm) 0.072, +3796
Ba23Sr6 (Fm-3m) 0.100, +3824

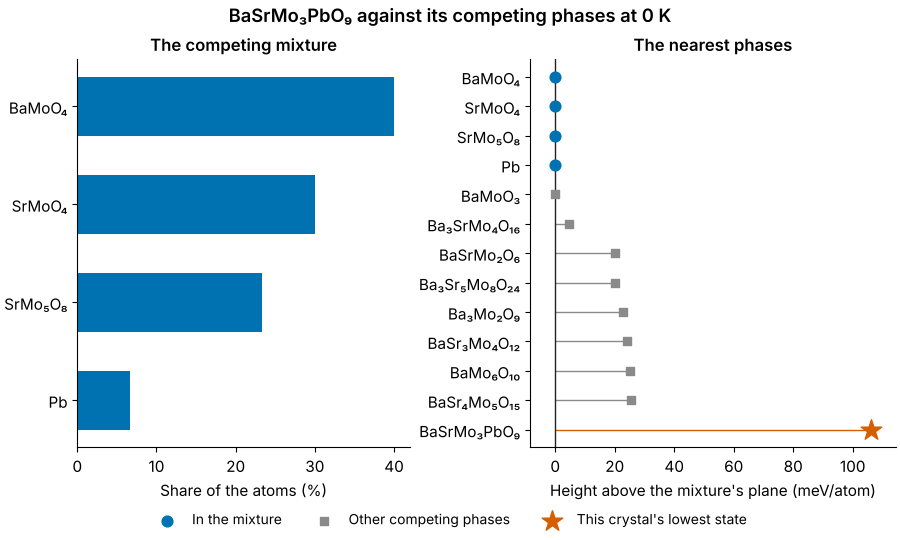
At 0 K the lowest state of BaSrMo3PbO9 lies 106.0 meV/atom above the lowest mixture of the competing phases that were tried, which by shares of the atoms is 40% BaMoO4, 30% SrMoO4, 23% SrMo5O8 and 6.7% Pb. On the right, the lowest form of each nearby phase is set against a plane through the mixture's energies. With fewer phases than elements that plane isn't unique, so the other phases' heights depend on its choice.

## The polymorphs against temperature

A polymorph is one ordered structure, or one framework with all its orderings, and states of nearly the same structure count as one. Its free energy is its static energy, with the free energy of its own orderings if it has any, plus harmonic vibrations, which for a framework are interpolated between those of up to three orderings. The symmetry copies of a framework's lowest ordering don't count as entropy in it. Polymorphs don't mix: at each temperature the crystal takes the one of lowest free energy. The harmonic estimate flatters floppy frameworks, above all when hot, and knows nothing of melting. Orderings are worked out for only a few frameworks at most, so any other polymorph has no entropy of mixing, and its free energy is an upper bound.

The polymorphs in order of free energy at 300 K, with the space group (at a tolerance of its own, so it can differ from the other tables') and the volume in Å³/atom of the lowest state, and the energy in meV per atom above the products: static, and then the free energy at 100, 300, 600 and 900 K:
F1, P4/nmm, 12.65: +106.0; +102.3, +103.7, +104.5, +104.9 (orderings of one framework)
F2, P-1, 12.69: +116.7; +115.3, +121.4, +128.6, +134.6 (orderings of one framework)
F3, P-1, 12.97: +125.2; +121.8, +125.3, +128.5, +130.6 (orderings of one framework)
S1250, Pm, 12.72: +129.1; +125.7, +129.5, +134.2, +138.3 (vibrations borrowed from the most alike state)
S1253, P1, 13.04: +138.7; +135.2, +138.9, +143.3, +147.1 (vibrations borrowed from the most alike state)
S1254, Pma2, 12.74: +139.9; +136.5, +140.3, +145.0, +149.1 (vibrations borrowed from the most alike state)
S1261, Cm, 12.70: +158.1; +154.8, +158.8, +163.8, +168.3 (vibrations borrowed from the most alike state)
S1263, P1, 13.33: +158.8; +155.5, +159.6, +164.6, +169.0 (its lowest state is S1262; vibrations borrowed from the most alike state)
S1266, P1, 13.35: +160.5; +157.2, +161.1, +165.9, +170.1 (vibrations borrowed from the most alike state)
S1271, P1, 13.34: +162.2; +158.9, +163.1, +168.3, +173.0 (vibrations borrowed from the most alike state)
S1273, P1, 13.33: +163.7; +160.2, +164.1, +168.7, +172.8 (vibrations borrowed from the most alike state)
S1274, P1, 13.27: +163.8; +160.4, +164.4, +169.3, +173.6 (vibrations borrowed from the most alike state)

Would BaSrMo3PbO9 split into other compounds? At each temperature in K, its lowest polymorph, that polymorph's free energy in meV per atom above the products', so that it splits where this is positive, and the reaction:
0 (static): S1, +106.0; 4 BaSrMo3PbO9 → 4 BaMoO4 + 3 SrMoO4 + SrMo5O8 + 4 Pb
100: F1, +102.3; 4 BaSrMo3PbO9 → SrMo5O8 + 4 BaMoO4 + 3 SrMoO4 + 4 Pb
200: F1, +103.1; 4 BaSrMo3PbO9 → SrMo5O8 + 4 BaMoO4 + 3 SrMoO4 + 4 Pb
300: F1, +103.7; 4 BaSrMo3PbO9 → SrMo5O8 + 4 BaMoO4 + 3 SrMoO4 + 4 Pb
450: F1, +104.2; 4 BaSrMo3PbO9 → SrMo5O8 + 4 BaMoO4 + 3 SrMoO4 + 4 Pb
600: F1, +104.5; 4 BaSrMo3PbO9 → SrMo5O8 + 4 BaMoO4 + 3 SrMoO4 + 4 Pb
750: F1, +104.8; 4 BaSrMo3PbO9 → SrMo5O8 + 4 BaMoO4 + 3 SrMoO4 + 4 Pb
900: F1, +104.9; 4 BaSrMo3PbO9 → SrMo5O8 + 4 BaMoO4 + 3 SrMoO4 + 4 Pb

In this potential, at 100, 200, 300, 450, 600, 750 and 900 K BaSrMo3PbO9 is unstable, and would split into BaMoO4, Pb, SrMo5O8 and SrMoO4. The products are the lowest mixture of the competing phases at each temperature, as ordered harmonic solids or ideal gases at 1 bar. There are no liquids, so a temperature at which a gas appears is rough. They form no solid solutions, which flatters a hot crystal. Nothing here says how fast it would split. BaMoO4 had over 1% of imaginary modes in a small supercell, which were counted as real, so the products' free energy is rough.

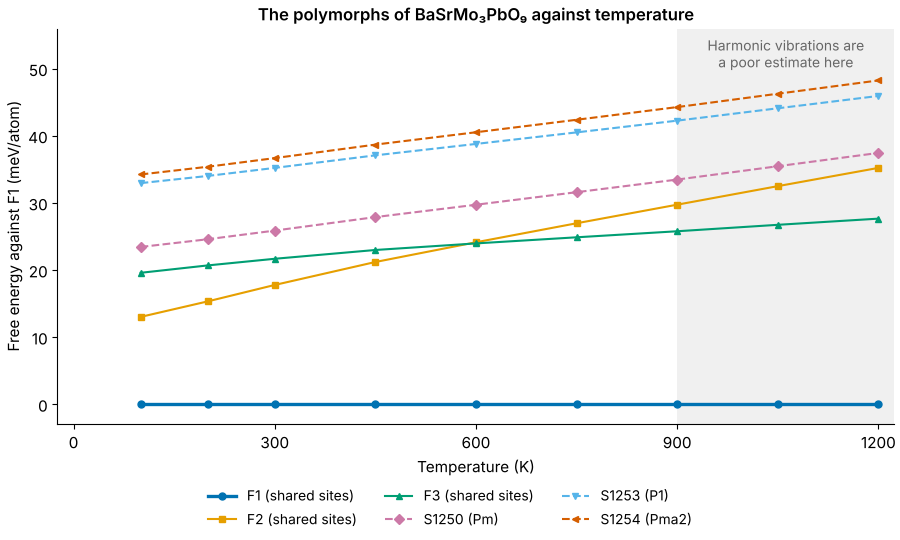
The free energies of the 6 polymorphs that come nearest to the lowest at some temperature up to 900 K, each with harmonic vibrations and any orderings of its own. The lowest is F1 from 100 to 900 K. The next is F2 at 300 K, 17.8 meV/atom higher, and F3 at 900 K, 25.8 meV/atom higher. Dashed lines are rough: S1250, S1253 and S1254 have a like state's vibrations.

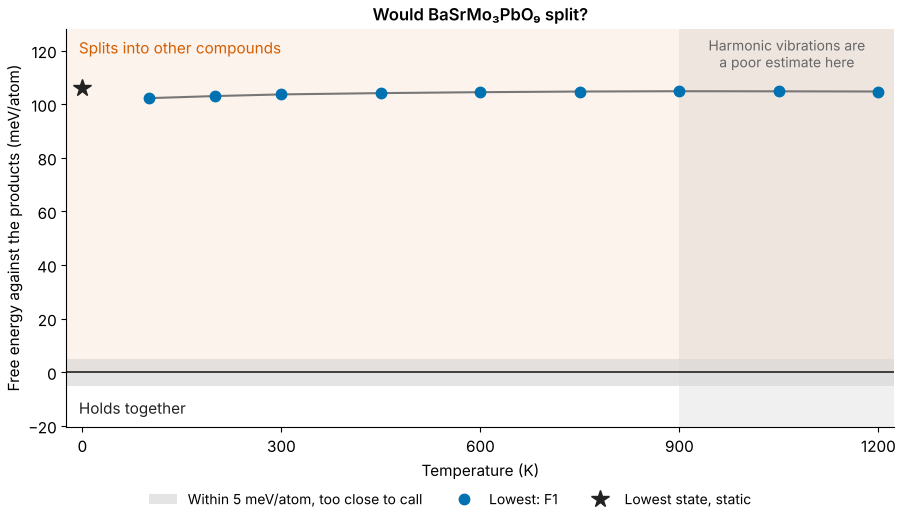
The free energy of the lowest polymorph against the lowest products at each temperature, in the learned potential with harmonic vibrations on both sides. It lies at +103.7 meV/atom at 300 K and +104.9 at 900 K. The products are BaMoO4, Pb, SrMo5O8 and SrMoO4 at 300 K, and the same at 900 K. They form no solid solutions, and nothing is allowed to melt.
